# Infrared spectrum and reflectivity: Nb2V6SnO21, polymorph S2389

The nominal charges in Nb2V6SnO21 are Nb +5, V +5, Sn +2 and O -2.

## The lines

A vibration absorbs infrared light if it moves charge. Its dipole p is the sum over the atoms of the Born charge times the mass-weighted eigenvector over the root of the mass. The modes are from r²SCAN+rVV10 with a Hubbard U of 5.39 eV on V and the Born charges from HSE06, both in our DFT code. A line's strength, averaged over directions, is 974.88 |p|² in km/mol of cells, with p in e/√amu. For the strongest, at 659 cm⁻¹ (A), that is 974.88 × 13.65929 = 13316.2 km/mol, or 6658.1 for each of the cell's 2 formula units.

The log of the vibrations tells of the spins and the U.

| cm⁻¹ | µm | Symmetry | Strength (km/mol per formula unit) | Share of all (%) | Share along x, y, z (%) | Kinetic energy and motion |
| --- | --- | --- | --- | --- | --- | --- |
| 53.8 | 185.9 | A | 1.57 | 0.0 | 49 0 51 | O 42%, V 26%, Sn 20% |
| 60.5 | 165.4 | A | 3.97 | 0.0 | 15 82 3 | O 44%, V 29%, Nb 15% |
| 63.2 | 158.3 | A | 3.20 | 0.0 | 0 77 23 | O 45%, V 22%, Nb 19% |
| 66.9 | 149.4 | A | 2.20 | 0.0 | 40 38 22 | O 44%, Nb 22%, Sn 17% |
| 68.7 | 145.5 | A | 2.86 | 0.0 | 42 22 36 | O 48%, Nb 30%, V 20% |
| 73.9 | 135.3 | A | 1.55 | 0.0 | 78 22 1 | O 41%, Sn 23%, V 21% |
| 77.8 | 128.5 | A | 1.79 | 0.0 | 1 59 39 | O 53%, V 25%, Nb 20% |
| 80.4 | 124.3 | A | 17.2 | 0.0 | 6 91 3 | O 43%, V 29%, Nb 19% |
| 81.5 | 122.8 | A | 2.76 | 0.0 | 41 1 57 | O 69% |
| 83.5 | 119.8 | A | 23.8 | 0.0 | 81 7 12 | O 44%, V 26%, Nb 23% |
| 86.2 | 116.1 | A | 11.4 | 0.0 | 0 90 10 | O 49%, V 31%, Nb 18% |
| 91.2 | 109.6 | A | 11.3 | 0.0 | 83 7 11 | O 47%, V 36% |
| 96.2 | 104.0 | A | 4.15 | 0.0 | 31 68 1 | O 52%, V 22% |
| 96.3 | 103.9 | A | 1.26 | 0.0 | 1 35 64 | O 54%, V 29% |
| 98.0 | 102.0 | A | 4.68 | 0.0 | 3 20 77 | O 48%, V 26%, Nb 21% |
| 101.8 | 98.3 | A | 30.6 | 0.1 | 79 20 2 | O 46%, V 27%, Nb 24% |
| 105.3 | 94.9 | A | 4.59 | 0.0 | 4 93 3 | O 52%, V 32% |
| 111.6 | 89.6 | A | 1.28 | 0.0 | 66 0 34 | O 57%, V 21% |
| 112.5 | 88.9 | A | 3.18 | 0.0 | 30 69 1 | O 46%, V 23%, Sn 16% |
| 117.8 | 84.9 | A | 2.96 | 0.0 | 71 4 25 | O 62%, V 26% |
| 122.0 | 81.9 | A | 12.6 | 0.0 | 53 45 2 | O 62%, V 24% |
| 125.1 | 80.0 | A | 19.4 | 0.0 | 11 44 45 | O 54%, V 29% |
| 127.7 | 78.3 | A | 0.853 | 0.0 | 68 23 9 | O 64%, V 27% |
| 131.4 | 76.1 | A | 24.6 | 0.0 | 80 20 0 | O 69%, V 19% |
| 132.6 | 75.4 | A | 12.3 | 0.0 | 18 59 23 | O 69%, V 22% |
| 136.3 | 73.4 | A | 8.55 | 0.0 | 6 0 94 | O 68%, V 25% |
| 139.2 | 71.9 | A | 112 | 0.2 | 3 1 97 | O 60%, V 24% |
| 140.8 | 71.0 | A | 103 | 0.2 | 14 22 65 | O 62%, V 17% |
| 142.8 | 70.0 | A | 81.8 | 0.2 | 0 98 1 | O 59%, V 30% |
| 146.3 | 68.3 | A | 3.45 | 0.0 | 26 47 28 | O 68%, V 21% |
| 153.9 | 65.0 | A | 17.1 | 0.0 | 76 22 2 | O 68%, Nb 16% |
| 157.3 | 63.6 | A | 2.62 | 0.0 | 82 16 2 | O 81% |
| 159.3 | 62.8 | A | 50.0 | 0.1 | 9 91 0 | O 81% |
| 161.5 | 61.9 | A | 50.1 | 0.1 | 0 2 98 | O 72% |
| 163.5 | 61.1 | A | 24.3 | 0.0 | 20 36 45 | O 79% |
| 166.0 | 60.3 | A | 96.7 | 0.2 | 25 47 28 | O 85% |
| 167.9 | 59.6 | A | 96.0 | 0.2 | 39 53 8 | O 77% |
| 173.4 | 57.7 | A | 17.3 | 0.0 | 65 27 7 | O 81% |
| 174.3 | 57.4 | A | 18.9 | 0.0 | 26 74 0 | O 84% |
| 176.8 | 56.6 | A | 31.0 | 0.1 | 0 94 6 | O 70% |
| 181.4 | 55.1 | A | 83.8 | 0.2 | 32 8 60 | O 72% |
| 185.2 | 54.0 | A | 119 | 0.2 | 60 13 27 | O 74% |
| 189.6 | 52.7 | A | 237 | 0.4 | 0 43 57 | O 71%, V 15% |
| 192.7 | 51.9 | A | 753 | 1.4 | 17 38 44 | O 64% |
| 194.2 | 51.5 | A | 19.9 | 0.0 | 85 13 2 | O 78% |
| 197.7 | 50.6 | A | 26.5 | 0.0 | 30 35 35 | O 72% |
| 199.1 | 50.2 | A | 148 | 0.3 | 76 2 21 | O 68%, Nb 16% |
| 203.7 | 49.1 | A | 5.37 | 0.0 | 13 10 77 | O 74% |
| 206.4 | 48.5 | A | 17.6 | 0.0 | 52 46 2 | O 79% |
| 209.8 | 47.7 | A | 55.9 | 0.1 | 53 41 6 | O 76% |
| 213.4 | 46.9 | A | 82.9 | 0.2 | 57 42 1 | O 77% |
| 215.3 | 46.5 | A | 46.0 | 0.1 | 12 29 59 | O 76% |
| 216.7 | 46.2 | A | 165 | 0.3 | 92 3 5 | O 66% |
| 221.5 | 45.1 | A | 186 | 0.3 | 6 89 5 | O 70% |
| 223.9 | 44.7 | A | 94.5 | 0.2 | 1 71 29 | O 72% |
| 226.4 | 44.2 | A | 133 | 0.2 | 6 74 21 | O 73% |
| 229.5 | 43.6 | A | 63.7 | 0.1 | 9 4 87 | O 69%, V 17% |
| 234.4 | 42.7 | A | 17.2 | 0.0 | 32 24 44 | O 72% |
| 236.0 | 42.4 | A | 34.9 | 0.1 | 45 53 2 | O 79% |
| 237.8 | 42.1 | A | 107 | 0.2 | 7 77 16 | O 76% |
| 239.1 | 41.8 | A | 66.7 | 0.1 | 24 5 72 | O 66%, V 19% |
| 240.9 | 41.5 | A | 218 | 0.4 | 10 87 4 | O 65% |
| 242.9 | 41.2 | A | 69.6 | 0.1 | 26 3 72 | O 70% |
| 246.9 | 40.5 | A | 108 | 0.2 | 28 17 56 | O 70%, V 23% |
| 249.6 | 40.1 | A | 86.5 | 0.2 | 4 96 0 | O 65%, V 18% |
| 252.8 | 39.6 | A | 157 | 0.3 | 0 68 32 | O 71%, V 17% |
| 255.2 | 39.2 | A | 189 | 0.4 | 9 89 2 | O 77% |
| 257.7 | 38.8 | A | 258 | 0.5 | 26 52 21 | O 78% |
| 263.4 | 38.0 | A | 268 | 0.5 | 26 73 1 | O 69%, V 21% |
| 269.0 | 37.2 | A | 246 | 0.5 | 3 58 39 | O 70%, V 23% |
| 270.4 | 37.0 | A | 98.8 | 0.2 | 44 49 6 | O 73% |
| 273.8 | 36.5 | A | 8.43 | 0.0 | 2 3 95 | O 77% |
| 276.2 | 36.2 | A | 437 | 0.8 | 31 2 67 | O 69%, V 18% |
| 277.1 | 36.1 | A | 47.5 | 0.1 | 70 30 0 | O 77%, V 19% |
| 282.2 | 35.4 | A | 171 | 0.3 | 0 100 0 | O 77% |
| 284.4 | 35.2 | A | 75.9 | 0.1 | 37 1 62 | O 79% |
| 288.6 | 34.7 | A | 165 | 0.3 | 33 8 60 | O 78% |
| 289.2 | 34.6 | A | 150 | 0.3 | 26 6 68 | O 79% |
| 293.6 | 34.1 | A | 142 | 0.3 | 4 0 96 | O 78% |
| 296.5 | 33.7 | A | 66.4 | 0.1 | 85 8 7 | O 80%, V 16% |
| 298.6 | 33.5 | A | 630 | 1.2 | 6 37 57 | O 79%, V 15% |
| 304.7 | 32.8 | A | 224 | 0.4 | 48 50 2 | O 78%, V 15% |
| 305.5 | 32.7 | A | 34.8 | 0.1 | 32 38 30 | O 72%, V 23% |
| 308.7 | 32.4 | A | 80.0 | 0.2 | 3 34 63 | O 81%, V 17% |
| 309.4 | 32.3 | A | 158 | 0.3 | 20 23 57 | O 73%, V 17% |
| 311.1 | 32.1 | A | 45.4 | 0.1 | 42 55 2 | O 73%, V 20% |
| 313.2 | 31.9 | A | 137 | 0.3 | 6 1 93 | O 77%, V 20% |
| 317.2 | 31.5 | A | 41.8 | 0.1 | 16 24 60 | O 74%, V 19% |
| 317.8 | 31.5 | A | 242 | 0.5 | 35 16 49 | O 88% |
| 320.2 | 31.2 | A | 40.1 | 0.1 | 33 61 7 | O 84% |
| 323.0 | 31.0 | A | 63.2 | 0.1 | 5 12 84 | O 80% |
| 327.7 | 30.5 | A | 230 | 0.4 | 1 10 89 | O 74%, V 23% |
| 329.4 | 30.4 | A | 43.5 | 0.1 | 4 5 91 | O 76%, V 21% |
| 335.1 | 29.8 | A | 92.4 | 0.2 | 98 2 0 | O 78%, V 15% |
| 338.7 | 29.5 | A | 6.11 | 0.0 | 8 90 3 | O 76%, V 18% |
| 342.8 | 29.2 | A | 55.6 | 0.1 | 11 18 71 | O 72%, V 23% |
| 346.6 | 28.9 | A | 25.2 | 0.0 | 80 20 0 | O 79%, V 17% |
| 349.4 | 28.6 | A | 15.2 | 0.0 | 31 39 30 | O 72%, V 19% |
| 351.9 | 28.4 | A | 143 | 0.3 | 94 5 1 | O 65%, V 25% |
| 353.5 | 28.3 | A | 130 | 0.2 | 79 0 21 | O 73%, V 23% |
| 361.3 | 27.7 | A | 75.5 | 0.1 | 91 1 8 | O 76%, V 18% |
| 363.8 | 27.5 | A | 148 | 0.3 | 68 5 27 | O 71%, V 23% |
| 369.2 | 27.1 | A | 19.5 | 0.0 | 45 1 54 | O 60%, V 35% |
| 370.7 | 27.0 | A | 85.0 | 0.2 | 33 28 39 | O 59%, V 39% |
| 373.8 | 26.8 | A | 250 | 0.5 | 11 38 51 | O 60%, V 31% |
| 380.4 | 26.3 | A | 177 | 0.3 | 8 69 23 | O 63%, V 32% |
| 385.5 | 25.9 | A | 126 | 0.2 | 4 30 66 | O 77%, V 20% |
| 386.4 | 25.9 | A | 388 | 0.7 | 5 83 12 | O 67%, V 25% |
| 388.2 | 25.8 | A | 165 | 0.3 | 34 3 62 | O 69%, V 25% |
| 391.3 | 25.6 | A | 214 | 0.4 | 0 16 84 | O 67%, V 28% |
| 393.2 | 25.4 | A | 305 | 0.6 | 5 30 65 | O 75%, V 22% |
| 397.5 | 25.2 | A | 44.9 | 0.1 | 22 57 21 | O 86% |
| 401.2 | 24.9 | A | 591 | 1.1 | 13 68 19 | O 76%, V 19% |
| 404.2 | 24.7 | A | 18.3 | 0.0 | 10 78 12 | O 73%, V 19% |
| 405.1 | 24.7 | A | 85.9 | 0.2 | 0 82 18 | O 77%, V 18% |
| 411.7 | 24.3 | A | 16.8 | 0.0 | 16 83 1 | O 74%, V 22% |
| 420.0 | 23.8 | A | 131 | 0.2 | 14 56 29 | O 80% |
| 420.7 | 23.8 | A | 86.4 | 0.2 | 0 36 64 | O 77%, V 16% |
| 428.0 | 23.4 | A | 149 | 0.3 | 49 40 11 | O 74%, V 22% |
| 432.2 | 23.1 | A | 434 | 0.8 | 95 3 2 | O 77%, V 20% |
| 434.1 | 23.0 | A | 280 | 0.5 | 11 41 48 | O 74%, V 16% |
| 435.8 | 22.9 | A | 61.3 | 0.1 | 6 94 1 | O 56%, V 36% |
| 442.8 | 22.6 | A | 207 | 0.4 | 0 94 6 | O 72%, V 21% |
| 447.7 | 22.3 | A | 45.6 | 0.1 | 16 75 9 | O 64%, V 27% |
| 451.9 | 22.1 | A | 33.9 | 0.1 | 0 0 100 | O 63%, V 28% |
| 459.4 | 21.8 | A | 51.5 | 0.1 | 6 57 37 | O 70%, V 18% |
| 464.0 | 21.5 | A | 30.9 | 0.1 | 16 12 72 | O 70%, V 18% |
| 466.7 | 21.4 | A | 3.59 | 0.0 | 47 53 0 | O 61%, V 29% |
| 480.5 | 20.8 | A | 90.7 | 0.2 | 47 50 3 | O 72% |
| 489.8 | 20.4 | A | 157 | 0.3 | 29 41 30 | O 60%, V 21% |
| 495.9 | 20.2 | A | 14.2 | 0.0 | 0 18 82 | V 68%, O 30% |
| 502.1 | 19.9 | A | 82.6 | 0.2 | 70 23 7 | V 59%, O 37% |
| 510.8 | 19.6 | A | 336 | 0.6 | 68 25 7 | O 68%, V 25% |
| 511.9 | 19.5 | A | 12.5 | 0.0 | 43 4 53 | V 58%, O 38% |
| 534.6 | 18.7 | A | 2.44 | 0.0 | 25 45 30 | O 53%, V 40% |
| 645.8 | 15.5 | A | 3421 | 6.4 | 1 31 68 | O 73%, V 26%; stretches V–O |
| 659.2 | 15.2 | A | 6658 | 12.5 | 12 46 42 | O 73%, V 21%; stretches V–O |
| 670.5 | 14.9 | A | 464 | 0.9 | 13 49 37 | O 68%, V 30%; stretches V–O |
| 672.3 | 14.9 | A | 2252 | 4.2 | 1 70 29 | O 67%, V 31%; stretches V–O |
| 687.8 | 14.5 | A | 2521 | 4.7 | 47 49 3 | O 74%, V 22%; stretches V–O |
| 701.1 | 14.3 | A | 200 | 0.4 | 18 35 47 | O 74%, V 22%; stretches V–O |
| 727.6 | 13.7 | A | 217 | 0.4 | 40 60 0 | O 75%, V 20%; stretches V–O |
| 733.5 | 13.6 | A | 147 | 0.3 | 88 7 6 | O 73%, V 25%; stretches V–O |
| 741.7 | 13.5 | A | 11.3 | 0.0 | 97 3 0 | O 75% |
| 756.6 | 13.2 | A | 188 | 0.4 | 96 4 0 | O 70%, V 26%; stretches V–O |
| 765.6 | 13.1 | A | 1439 | 2.7 | 91 0 9 | O 79% |
| 768.2 | 13.0 | A | 1494 | 2.8 | 4 59 37 | O 72%, V 26%; stretches V–O |
| 771.9 | 13.0 | A | 419 | 0.8 | 78 21 0 | O 73%, V 23%; stretches V–O |
| 785.8 | 12.7 | A | 1517 | 2.8 | 18 13 69 | O 76%; stretches V–O |
| 789.7 | 12.7 | A | 4143 | 7.8 | 17 70 13 | O 77%, V 17%; stretches V–O |
| 806.8 | 12.4 | A | 947 | 1.8 | 26 31 43 | O 73%, V 24%; stretches V–O |
| 816.7 | 12.2 | A | 321 | 0.6 | 80 19 1 | O 72%, V 27%; stretches V–O |
| 820.1 | 12.2 | A | 3345 | 6.3 | 89 11 0 | O 70%, V 29%; stretches V–O |
| 823.4 | 12.1 | A | 1556 | 2.9 | 0 2 98 | O 70%, V 30%; stretches V–O |
| 835.1 | 12.0 | A | 404 | 0.8 | 31 9 60 | O 71%, V 29%; stretches V–O |
| 842.6 | 11.9 | A | 1989 | 3.7 | 37 0 63 | O 71%, V 28%; stretches V–O |
| 853.5 | 11.7 | A | 1089 | 2.0 | 93 6 1 | O 72%, V 27%; stretches V–O |
| 855.0 | 11.7 | A | 1357 | 2.5 | 66 9 25 | O 72%, V 27%; stretches V–O |
| 881.6 | 11.3 | A | 122 | 0.2 | 18 49 34 | O 70%, V 29%; stretches V–O |
| 889.5 | 11.2 | A | 2336 | 4.4 | 37 62 1 | O 69%, V 30%; stretches V–O |
| 930.0 | 10.8 | A | 197 | 0.4 | 12 66 22 | O 83%, V 16%; stretches V–O |
| 933.4 | 10.7 | A | 169 | 0.3 | 0 10 90 | O 85%; stretches V–O |
| 935.8 | 10.7 | A | 4.43 | 0.0 | 64 8 28 | O 88%; stretches V–O |
| 948.4 | 10.5 | A | 81.1 | 0.2 | 0 0 100 | O 86%; stretches V–O |
| 955.4 | 10.5 | A | 90.3 | 0.2 | 1 21 78 | O 86%; stretches V–O |
| 972.1 | 10.3 | A | 59.6 | 0.1 | 7 32 62 | O 96%; stretches V–O |
| 973.6 | 10.3 | A | 36.7 | 0.1 | 25 49 26 | O 96%; stretches V–O |
| 974.9 | 10.3 | A | 121 | 0.2 | 2 87 11 | O 97%; stretches V–O |
| 979.2 | 10.2 | A | 107 | 0.2 | 2 97 1 | O 96%; stretches V–O |
| 979.6 | 10.2 | A | 40.1 | 0.1 | 1 97 2 | O 95%; stretches V–O |
| 983.9 | 10.2 | A | 36.9 | 0.1 | 15 61 24 | O 93%; stretches V–O |
| 988.3 | 10.1 | A | 17.4 | 0.0 | 4 93 2 | O 95%; stretches V–O |
| 999.0 | 10.0 | A | 24.4 | 0.0 | 25 17 57 | O 84%; stretches V–O |
| 1004.2 | 10.0 | A | 39.0 | 0.1 | 47 27 26 | O 84%; stretches V–O |
| 1008.6 | 9.9 | A | 3.66 | 0.0 | 16 75 9 | O 83%, V 17%; stretches V–O |
| 1015.1 | 9.9 | A | 5.20 | 0.0 | 33 38 30 | O 78%, V 21%; stretches V–O |
| 1018.0 | 9.8 | A | 11.1 | 0.0 | 87 10 3 | O 80%, V 19%; stretches V–O |

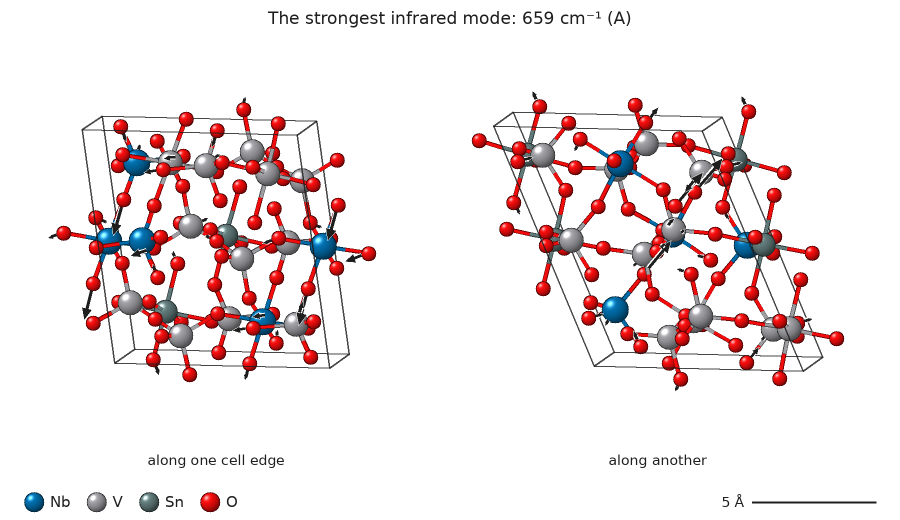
The strongest infrared mode of polymorph S2389 of Nb2V6SnO21, at 659 cm⁻¹ (A). Its kinetic energy and motion: O 73%, V 21%; stretches V–O. The arrows give the atoms' displacements, much enlarged and seen along two edges of the cell. Those under 15% of the largest are left out.

## The spectrum

A line's oscillator tensor is S(αβ) = 4π(e²/4πε₀) p(α) p(β)/V, with e²/4πε₀ = 14.400 eV Å and V = 821.79 Å³, times 521.47² to put it in cm⁻². With ε∞, from the permittivity's run, in the last row:

| cm⁻¹ | S xx | yy | zz | yz | xz | xy |
| --- | --- | --- | --- | --- | --- | --- |
| 53.8 | 94 | 1 | 98 | -8 | -96 | 8 |
| 60.5 | 71 | 400 | 17 | -82 | -35 | 169 |
| 63.2 | 0 | 304 | 88 | 164 | -2 | -4 |
| 66.9 | 109 | 102 | 59 | 77 | 80 | 106 |
| 68.7 | 149 | 76 | 126 | 98 | 137 | 107 |
| 73.9 | 148 | 41 | 1 | -7 | -12 | 78 |
| 77.8 | 3 | 130 | 87 | -106 | 16 | -19 |
| 80.4 | 128 | 1924 | 66 | 356 | 92 | 496 |
| 81.5 | 140 | 5 | 195 | 31 | -165 | -26 |
| 83.5 | 2384 | 196 | 349 | -262 | -912 | 684 |
| 86.2 | 0 | 1253 | 146 | 427 | 5 | 15 |
| 91.2 | 1140 | 93 | 149 | 118 | -412 | -326 |
| 96.2 | 157 | 348 | 4 | -38 | -25 | 234 |
| 96.3 | 2 | 54 | 99 | -73 | -13 | 10 |
| 98.0 | 18 | 116 | 441 | 226 | 89 | 46 |
| 101.8 | 2949 | 746 | 59 | 209 | 416 | 1484 |
| 105.3 | 22 | 525 | 17 | -94 | 19 | -108 |
| 111.6 | 104 | 0 | 53 | -4 | -74 | 6 |
| 112.5 | 119 | 270 | 3 | -28 | -19 | 179 |
| 117.8 | 257 | 15 | 92 | 37 | -154 | -63 |
| 122.0 | 820 | 691 | 34 | -154 | 168 | -753 |
| 125.1 | 260 | 1059 | 1069 | -1064 | 527 | -524 |
| 127.7 | 71 | 24 | 10 | 15 | -26 | -41 |
| 131.4 | 2414 | 604 | 6 | -62 | 123 | -1208 |
| 132.6 | 275 | 883 | 351 | 557 | -311 | -493 |
| 136.3 | 63 | 2 | 985 | 41 | 249 | 10 |
| 139.2 | 380 | 72 | 13279 | -976 | 2247 | -165 |
| 140.8 | 1724 | 2763 | 8157 | -4748 | -3750 | 2182 |
| 142.8 | 32 | 9896 | 125 | 1113 | 63 | 564 |
| 146.3 | 108 | 199 | 118 | 153 | 113 | 147 |
| 153.9 | 1590 | 465 | 42 | -139 | -257 | 860 |
| 157.3 | 262 | 52 | 7 | -19 | 44 | -116 |
| 159.3 | 531 | 5593 | 14 | 277 | 85 | 1723 |
| 161.5 | 3 | 144 | 6012 | -931 | 135 | -21 |
| 163.5 | 590 | 1062 | 1337 | -1192 | 889 | -792 |
| 166.0 | 2981 | 5623 | 3269 | 4288 | 3122 | 4095 |
| 167.9 | 4654 | 6237 | 903 | 2373 | 2050 | 5388 |
| 173.4 | 1391 | 583 | 153 | -298 | 461 | -900 |
| 174.3 | 604 | 1714 | 3 | 75 | -44 | -1018 |
| 176.8 | 2 | 3588 | 220 | -889 | -23 | 93 |
| 181.4 | 3258 | 818 | 6215 | 2254 | 4500 | 1632 |
| 185.2 | 8795 | 1943 | 3883 | 2747 | -5844 | -4134 |
| 189.6 | 29 | 12479 | 16574 | 14382 | 693 | 602 |
| 192.7 | 16005 | 35394 | 41093 | 38137 | 25646 | 23801 |
| 194.2 | 2075 | 324 | 44 | 119 | -302 | -821 |
| 197.7 | 973 | 1152 | 1124 | -1138 | 1046 | -1059 |
| 199.1 | 13849 | 396 | 3891 | 1242 | 7340 | 2343 |
| 203.7 | 88 | 66 | 505 | 183 | 211 | 76 |
| 206.4 | 1123 | 1006 | 36 | -190 | -201 | 1063 |
| 209.8 | 3618 | 2848 | 403 | 1072 | 1208 | 3210 |
| 213.4 | 5835 | 4262 | 91 | 621 | -727 | -4987 |
| 215.3 | 682 | 1620 | 3343 | -2327 | -1510 | 1051 |
| 216.7 | 18529 | 698 | 1017 | 842 | -4341 | -3596 |
| 221.5 | 1460 | 20332 | 1064 | 4651 | -1246 | -5448 |
| 223.9 | 86 | 8199 | 3322 | 5219 | 535 | 841 |
| 226.4 | 897 | 11999 | 3402 | 6389 | -1747 | -3281 |
| 229.5 | 687 | 326 | 6812 | -1490 | -2163 | 473 |
| 234.4 | 684 | 502 | 933 | -684 | 799 | -586 |
| 236.0 | 1937 | 2270 | 82 | -432 | 399 | -2097 |
| 237.8 | 906 | 10187 | 2077 | -4600 | -1372 | 3037 |
| 239.1 | 1938 | 388 | 5872 | 1510 | 3374 | 868 |
| 240.9 | 2564 | 23171 | 1031 | 4887 | 1626 | 7708 |
| 242.9 | 2200 | 230 | 6126 | -1186 | -3671 | 711 |
| 246.9 | 3639 | 2223 | 7356 | -4044 | 5173 | -2844 |
| 249.6 | 423 | 10200 | 6 | -256 | -52 | 2076 |
| 252.8 | 26 | 13065 | 6213 | -9009 | 404 | -586 |
| 255.2 | 2089 | 20620 | 556 | -3387 | -1078 | 6564 |
| 257.7 | 8379 | 16575 | 6763 | -10587 | -7528 | 11785 |
| 263.4 | 8450 | 24107 | 353 | 2916 | 1727 | 14272 |
| 269.0 | 892 | 17636 | 11679 | -14352 | 3228 | -3966 |
| 270.4 | 5379 | 5984 | 771 | 2148 | 2037 | 5673 |
| 273.8 | 17 | 30 | 988 | 172 | -131 | -23 |
| 276.2 | 16561 | 1181 | 35895 | -6511 | 24381 | -4423 |
| 277.1 | 4084 | 1731 | 19 | 179 | 276 | 2659 |
| 282.2 | 50 | 20926 | 0 | -93 | 5 | -1018 |
| 284.4 | 3413 | 106 | 5804 | -785 | 4451 | -602 |
| 288.6 | 6609 | 1522 | 12116 | 4294 | 8948 | 3171 |
| 289.2 | 4800 | 1167 | 12492 | 3819 | 7744 | 2367 |
| 293.6 | 708 | 1 | 16793 | 149 | -3448 | -31 |
| 296.5 | 6966 | 652 | 537 | 591 | -1934 | -2131 |
| 298.6 | 4954 | 28599 | 43868 | 35420 | -14742 | -11903 |
| 304.7 | 13096 | 13889 | 569 | 2811 | -2730 | -13487 |
| 305.5 | 1384 | 1616 | 1275 | -1435 | -1328 | 1495 |
| 308.7 | 287 | 3337 | 6207 | -4551 | 1335 | -979 |
| 309.4 | 3950 | 4406 | 11063 | 6982 | 6611 | 4172 |
| 311.1 | 2369 | 3087 | 125 | -620 | -543 | 2705 |
| 313.2 | 1001 | 219 | 15564 | 1844 | 3947 | 468 |
| 317.2 | 820 | 1239 | 3073 | 1951 | -1587 | -1008 |
| 317.8 | 10568 | 4616 | 14594 | -8208 | -12419 | 6984 |
| 320.2 | 1611 | 2997 | 322 | -983 | -720 | 2197 |
| 323.0 | 368 | 905 | 6488 | -2423 | -1546 | 577 |
| 327.7 | 189 | 2828 | 25206 | -8443 | 2185 | -732 |
| 329.4 | 232 | 242 | 4863 | 1086 | 1063 | 237 |
| 335.1 | 11162 | 187 | 7 | -35 | -272 | 1444 |
| 338.7 | 60 | 672 | 19 | 112 | 33 | 200 |
| 342.8 | 738 | 1244 | 4843 | -2454 | -1890 | 958 |
| 346.6 | 2484 | 612 | 0 | -8 | -17 | 1233 |
| 349.4 | 570 | 733 | 564 | 643 | 567 | 646 |
| 351.9 | 16528 | 964 | 99 | 309 | 1280 | 3992 |
| 353.5 | 12635 | 41 | 3342 | 369 | -6498 | -717 |
| 361.3 | 8448 | 116 | 704 | 286 | -2440 | -990 |
| 363.8 | 12393 | 832 | 4960 | 2031 | -7840 | -3211 |
| 369.2 | 1075 | 20 | 1296 | -159 | -1180 | 145 |
| 370.7 | 3440 | 2893 | 4107 | -3447 | -3759 | 3155 |
| 373.8 | 3364 | 11704 | 15681 | 13547 | -7263 | -6275 |
| 380.4 | 1727 | 15041 | 5004 | 8676 | 2940 | 5097 |
| 385.5 | 642 | 4617 | 10238 | 6875 | 2565 | 1722 |
| 386.4 | 2620 | 39571 | 5524 | 14785 | 3804 | 10182 |
| 388.2 | 6970 | 664 | 12619 | 2894 | -9378 | -2151 |
| 391.3 | 78 | 4172 | 21995 | -9579 | 1313 | -572 |
| 393.2 | 1854 | 11066 | 24506 | -16468 | 6740 | -4529 |
| 397.5 | 1206 | 3147 | 1168 | 1917 | 1187 | 1948 |
| 401.2 | 9259 | 49462 | 13839 | -26163 | -11320 | 21400 |
| 404.2 | 226 | 1747 | 270 | -687 | -247 | 628 |
| 405.1 | 0 | 8634 | 1916 | 4067 | -5 | -11 |
| 411.7 | 328 | 1713 | 27 | -216 | 95 | -750 |
| 420.0 | 2289 | 9018 | 4731 | -6531 | 3290 | -4543 |
| 420.7 | 14 | 3772 | 6834 | -5077 | -306 | 228 |
| 428.0 | 8954 | 7382 | 1957 | -3801 | 4186 | -8130 |
| 432.2 | 50607 | 1481 | 1232 | 1351 | 7896 | 8656 |
| 434.1 | 3771 | 14161 | 16425 | -15251 | 7871 | -7308 |
| 435.8 | 415 | 7070 | 50 | 592 | 143 | 1712 |
| 442.8 | 28 | 23869 | 1541 | -6065 | 209 | -821 |
| 447.7 | 903 | 4208 | 494 | -1441 | 668 | -1949 |
| 451.9 | 4 | 1 | 4162 | 51 | -124 | -2 |
| 459.4 | 382 | 3576 | 2368 | 2910 | -951 | -1169 |
| 464.0 | 614 | 469 | 2718 | -1129 | 1292 | -537 |
| 466.7 | 206 | 235 | 0 | 0 | 0 | 220 |
| 480.5 | 5227 | 5554 | 364 | -1421 | 1379 | -5388 |
| 489.8 | 5553 | 7885 | 5805 | 6766 | -5678 | -6617 |
| 495.9 | 0 | 305 | 1434 | 662 | -25 | -12 |
| 502.1 | 7073 | 2326 | 746 | -1318 | 2298 | -4056 |
| 510.8 | 28174 | 10207 | 2849 | -5393 | 8959 | -16958 |
| 511.9 | 667 | 56 | 817 | 213 | 738 | 193 |
| 534.6 | 75 | 136 | 89 | 110 | 82 | 101 |
| 645.8 | 3571 | 130987 | 285674 | -193441 | -31939 | 21627 |
| 659.2 | 95084 | 375256 | 347544 | 361134 | -181785 | -188894 |
| 670.5 | 7640 | 28048 | 21331 | 24460 | -12766 | -14638 |
| 672.3 | 2330 | 194337 | 79940 | 124640 | -13648 | -21279 |
| 687.8 | 146507 | 152493 | 10725 | -40441 | -39639 | 149470 |
| 701.1 | 4414 | 8591 | 11548 | 9960 | -7140 | -6158 |
| 727.6 | 10596 | 16083 | 26 | -641 | -520 | 13054 |
| 733.5 | 15820 | 1239 | 1007 | 1117 | 3992 | 4426 |
| 741.7 | 1352 | 41 | 2 | -9 | -52 | 234 |
| 756.6 | 22119 | 1021 | 0 | 5 | -23 | -4751 |
| 765.6 | 160904 | 55 | 15755 | 928 | 50350 | 2964 |
| 768.2 | 7647 | 107627 | 68255 | -85709 | -22846 | 28688 |
| 771.9 | 40418 | 11069 | 2 | -145 | 277 | -21152 |
| 785.8 | 33030 | 24183 | 129110 | 55877 | -65303 | -28262 |
| 789.7 | 88114 | 355803 | 65022 | -152103 | -75693 | 177063 |
| 806.8 | 30128 | 36507 | 49692 | 42593 | 38693 | 33165 |
| 816.7 | 31637 | 7347 | 386 | -1685 | 3497 | -15246 |
| 820.1 | 366421 | 43444 | 1005 | -6609 | -19193 | 126169 |
| 823.4 | 377 | 3610 | 187137 | 25990 | 8395 | 1166 |
| 835.1 | 15402 | 4566 | 29633 | -11632 | 21364 | -8386 |
| 842.6 | 91135 | 41 | 153150 | -2507 | 118141 | -1934 |
| 853.5 | 125027 | 7650 | 1080 | -2874 | 11619 | -30927 |
| 855.0 | 109272 | 15077 | 42298 | -25253 | 67985 | -40589 |
| 881.6 | 2634 | 7288 | 5035 | -6058 | -3642 | 4381 |
| 889.5 | 106965 | 178139 | 1805 | 17930 | -13894 | -138038 |
| 930.0 | 2839 | 15997 | 5424 | 9315 | 3924 | 6738 |
| 933.4 | 98 | 1979 | 18672 | -6080 | -1355 | 441 |
| 935.8 | 350 | 42 | 152 | 80 | -231 | -121 |
| 948.4 | 7 | 1 | 9953 | -72 | -261 | 2 |
| 955.4 | 66 | 2376 | 8647 | -4533 | 755 | -396 |
| 972.1 | 487 | 2307 | 4524 | -3231 | -1484 | 1060 |
| 973.6 | 1142 | 2195 | 1176 | 1607 | 1159 | 1584 |
| 974.9 | 299 | 12984 | 1592 | -4546 | 690 | -1972 |
| 979.2 | 250 | 12806 | 90 | -1075 | -150 | 1788 |
| 979.6 | 62 | 4792 | 77 | -608 | -69 | 547 |
| 983.9 | 693 | 2768 | 1068 | -1719 | 860 | -1385 |
| 988.3 | 94 | 1999 | 46 | -304 | -66 | 433 |
| 999.0 | 758 | 519 | 1719 | 944 | 1142 | 627 |
| 1004.2 | 2236 | 1298 | 1258 | 1278 | 1677 | 1704 |
| 1008.6 | 72 | 338 | 40 | 116 | 54 | 156 |
| 1015.1 | 209 | 241 | 188 | 213 | 198 | 224 |
| 1018.0 | 1184 | 139 | 43 | 77 | -225 | -406 |
| ε∞ | 4.247 | 4.491 | 4.368 | 0.110 | 0.046 | 0.070 |

Each line is a damped oscillator, which adds S/(ω₀² − ω² − iγω) to ε∞. A harmonic calculation gives no γ, so for drawing and tabulating the curves it is set to 3 cm⁻¹ plus 2% of ω₀, which is a setting and not a result. The peaks' heights rest on that, and their areas don't. With the complex index N = √ε, the reflectivity at normal incidence is |(N − 1)/(N + 1)|² and the absorption coefficient is 4πω Im N, with ω in cm⁻¹. Where a line is strong enough for its longitudinal frequency to lie well above it compared with the damping, the real part of the permittivity along its polarisation is negative over much of the range between the two, so light of that polarisation is strongly reflected there (a reststrahlen band), with a peak reflectivity that depends on the assumed damping. The permittivity has off-diagonal entries, which mix the polarisations, so these curves from its diagonal are approximate.

| cm⁻¹ | ε xx (real, imaginary) | ε yy (real, imaginary) | ε zz (real, imaginary) | Reflectivity along x, y, z (%) | Mean absorption (cm⁻¹) |
| --- | --- | --- | --- | --- | --- |
| 15 | 13.38, 0.02 | 18.00, 0.03 | 16.18, 0.03 | 32.6 38.3 36.2 | 0.663 |
| 30 | 13.57, 0.05 | 18.27, 0.08 | 16.37, 0.06 | 32.8 38.5 36.4 | 2.96 |
| 45 | 14.01, 0.12 | 18.86, 0.16 | 16.76, 0.12 | 33.4 39.1 36.9 | 9.37 |
| 60 | 14.61, 0.56 | 20.26, 2.14 | 17.24, 0.39 | 34.3 40.7 37.4 | 89.7 |
| 75 | 15.72, 1.19 | 21.15, 1.53 | 17.82, 0.52 | 35.7 41.4 38.1 | 119 |
| 90 | 13.99, 3.27 | 17.27, 1.85 | 17.86, 0.89 | 34.2 37.6 38.1 | 287 |
| 105 | 10.68, 2.69 | 18.79, 2.16 | 18.84, 0.67 | 29.2 39.3 39.1 | 323 |
| 120 | 14.61, 1.81 | 22.26, 1.91 | 22.23, 1.42 | 34.5 42.4 42.3 | 296 |
| 135 | 13.54, 2.65 | 24.76, 3.98 | 30.72, 9.42 | 33.4 44.6 49.4 | 903 |
| 150 | 15.93, 1.84 | 19.47, 4.00 | 14.59, 3.35 | 36.1 40.4 35.0 | 702 |
| 165 | 18.91, 6.89 | 23.88, 12.14 | 17.50, 8.68 | 41.0 46.8 40.9 | 2070 |
| 180 | 20.03, 6.92 | 23.50, 7.55 | 27.95, 10.00 | 41.9 44.7 48.2 | 1857 |
| 195 | 10.72, 16.32 | 2.23, 23.55 | -5.51, 27.81 | 45.0 54.8 62.6 | 7748 |
| 210 | 11.99, 9.85 | 18.89, 8.43 | 8.62, 4.28 | 38.0 41.8 27.5 | 2625 |
| 225 | 4.10, 4.87 | 12.64, 20.87 | 13.80, 7.86 | 23.4 49.4 37.3 | 4249 |
| 240 | 9.04, 6.04 | 15.62, 22.04 | 14.04, 9.90 | 30.6 50.4 39.4 | 4620 |
| 255 | 11.69, 6.55 | 10.52, 27.83 | 13.29, 8.40 | 34.1 54.8 37.4 | 5478 |
| 270 | 10.52, 8.12 | -2.28, 17.67 | 19.36, 13.12 | 34.9 54.3 45.0 | 6521 |
| 285 | 7.52, 7.47 | 0.35, 10.56 | 15.13, 15.22 | 31.7 42.4 44.8 | 6303 |
| 300 | 6.58, 8.15 | 2.76, 15.10 | 0.43, 22.34 | 32.5 46.2 55.1 | 9066 |
| 315 | 4.92, 6.61 | -0.14, 6.47 | 1.13, 15.74 | 28.6 35.5 48.5 | 7669 |
| 330 | 6.90, 3.79 | 2.75, 2.87 | -4.38, 11.54 | 24.0 15.1 54.0 | 6044 |
| 345 | 9.10, 5.30 | 6.82, 2.15 | 1.70, 3.85 | 29.6 21.3 20.5 | 3429 |
| 360 | 4.33, 8.09 | 10.82, 2.44 | 6.80, 3.85 | 32.4 29.2 24.0 | 3979 |
| 375 | 2.99, 3.90 | 14.45, 8.59 | 7.75, 8.43 | 19.6 38.5 33.5 | 5383 |
| 390 | 4.54, 3.97 | 6.38, 14.71 | 4.61, 16.45 | 20.9 43.6 46.6 | 9080 |
| 405 | 4.85, 2.96 | -1.97, 12.97 | -2.44, 5.97 | 18.6 49.9 44.9 | 9332 |
| 420 | 8.91, 3.73 | 3.12, 6.25 | 2.14, 4.41 | 27.3 28.0 22.2 | 5588 |
| 435 | -0.04, 10.11 | 3.45, 8.04 | 1.60, 4.78 | 42.5 32.7 24.8 | 9462 |
| 450 | 2.18, 1.75 | 0.24, 4.14 | 2.87, 2.13 | 9.2 26.9 12.1 | 4802 |
| 465 | 4.57, 1.08 | 3.24, 1.79 | 3.68, 1.50 | 13.9 11.6 11.9 | 2174 |
| 480 | 6.04, 1.81 | 5.46, 2.11 | 5.33, 0.98 | 19.0 18.1 16.1 | 2053 |
| 495 | 6.55, 2.11 | 5.62, 1.88 | 5.65, 1.37 | 20.6 18.1 17.5 | 2245 |
| 510 | 5.43, 5.04 | 6.47, 2.31 | 6.51, 1.13 | 24.8 20.7 19.5 | 3549 |
| 525 | 4.29, 1.15 | 7.10, 0.87 | 7.35, 0.60 | 13.1 20.8 21.4 | 1206 |
| 540 | 5.72, 0.53 | 8.56, 0.68 | 8.50, 0.57 | 17.0 24.2 24.0 | 733 |
| 555 | 6.66, 0.41 | 9.93, 0.70 | 9.69, 0.64 | 19.5 26.9 26.5 | 683 |
| 570 | 7.47, 0.40 | 11.43, 0.84 | 11.08, 0.80 | 21.6 29.6 29.0 | 757 |
| 585 | 8.27, 0.44 | 13.24, 1.10 | 12.85, 1.10 | 23.5 32.5 31.9 | 935 |
| 600 | 9.18, 0.55 | 15.68, 1.60 | 15.37, 1.71 | 25.4 35.8 35.4 | 1281 |
| 615 | 10.33, 0.76 | 19.39, 2.74 | 19.46, 3.18 | 27.7 40.0 40.1 | 2030 |
| 630 | 12.01, 1.30 | 26.02, 6.36 | 27.35, 8.54 | 30.7 46.0 47.4 | 4255 |
| 645 | 14.67, 3.43 | 31.11, 23.77 | 25.74, 36.62 | 35.1 54.4 58.8 | 14953 |
| 660 | 11.65, 10.70 | 11.14, 45.72 | -3.91, 42.20 | 38.8 63.3 66.4 | 29009 |
| 675 | 11.33, 6.95 | -9.97, 30.31 | -15.49, 17.29 | 34.1 66.5 72.1 | 28178 |
| 690 | 4.84, 13.41 | -13.01, 19.28 | -8.43, 6.14 | 42.3 68.5 70.2 | 27457 |
| 705 | 4.78, 4.09 | -8.50, 6.37 | -3.78, 3.49 | 21.5 69.9 57.6 | 17939 |
| 720 | 9.01, 3.13 | -2.00, 3.94 | 0.00, 2.11 | 26.7 42.3 20.5 | 10053 |
| 735 | 11.06, 4.45 | 1.40, 3.62 | 3.22, 2.09 | 31.2 20.1 12.6 | 7167 |
| 750 | 15.46, 6.55 | 6.42, 4.35 | 6.77, 3.12 | 37.8 24.4 22.6 | 6970 |
| 765 | 12.98, 17.29 | 10.35, 11.70 | 9.26, 8.63 | 46.2 39.5 34.7 | 16041 |
| 780 | 8.06, 12.14 | 9.35, 17.25 | 8.27, 12.24 | 39.7 46.1 39.8 | 19191 |
| 795 | 7.33, 12.18 | -11.21, 21.81 | -0.22, 11.72 | 39.7 66.4 45.2 | 28392 |
| 810 | 13.47, 17.70 | -9.34, 9.23 | 2.95, 10.53 | 46.7 67.4 38.7 | 25259 |
| 825 | -5.02, 24.30 | -7.85, 5.85 | -0.81, 16.57 | 60.8 69.1 51.6 | 33802 |
| 840 | -2.39, 16.16 | -4.61, 3.14 | -5.03, 14.73 | 53.3 65.1 56.6 | 30001 |
| 855 | -9.18, 18.55 | -2.32, 3.37 | -9.89, 8.11 | 63.8 46.0 70.3 | 32319 |
| 870 | -9.95, 7.22 | 0.07, 3.52 | -7.41, 3.06 | 72.0 25.6 78.2 | 27061 |
| 885 | -6.11, 7.46 | 0.55, 9.26 | -4.99, 1.80 | 60.0 39.7 77.6 | 26560 |
| 900 | -8.55, 4.27 | -6.76, 5.46 | -3.36, 1.13 | 76.3 66.3 76.4 | 28833 |
| 915 | -6.00, 1.79 | -4.35, 2.14 | -1.96, 1.05 | 81.9 70.9 63.2 | 23258 |
| 930 | -4.27, 1.17 | -3.02, 1.91 | -1.26, 1.80 | 81.2 62.6 40.1 | 20323 |
| 945 | -3.13, 0.77 | -2.25, 1.16 | -1.46, 1.59 | 81.5 65.0 45.4 | 18490 |
| 960 | -2.19, 0.59 | -1.20, 1.17 | -1.42, 1.19 | 78.6 46.5 50.9 | 15968 |
| 975 | -1.53, 0.55 | -1.03, 2.02 | -1.04, 0.86 | 71.6 35.1 49.8 | 14836 |
| 990 | -1.02, 0.46 | -1.65, 1.21 | -0.63, 0.52 | 65.6 54.8 49.5 | 13467 |
| 1005 | -0.63, 0.44 | -1.08, 0.61 | -0.27, 0.40 | 54.3 59.6 38.7 | 10645 |
| 1020 | -0.32, 0.33 | -0.59, 0.37 | 0.07, 0.26 | 46.5 57.2 21.5 | 7424 |
| 1035 | 0.02, 0.23 | -0.17, 0.25 | 0.39, 0.19 | 26.8 42.6 5.6 | 4148 |
| 1050 | 0.33, 0.18 | 0.17, 0.20 | 0.65, 0.15 | 7.4 14.9 1.3 | 2026 |
| 1065 | 0.59, 0.16 | 0.46, 0.16 | 0.88, 0.13 | 1.9 3.9 0.2 | 1289 |
| 1080 | 0.82, 0.14 | 0.70, 0.14 | 1.08, 0.11 | 0.4 0.9 0.1 | 959 |
| 1095 | 1.02, 0.12 | 0.91, 0.12 | 1.26, 0.10 | 0.1 0.2 0.4 | 767 |
| 1110 | 1.20, 0.11 | 1.10, 0.11 | 1.41, 0.09 | 0.3 0.1 0.8 | 639 |
| 1125 | 1.36, 0.10 | 1.27, 0.10 | 1.56, 0.08 | 0.6 0.4 1.2 | 546 |
| 1140 | 1.51, 0.09 | 1.42, 0.09 | 1.69, 0.07 | 1.1 0.8 1.7 | 476 |
| 1155 | 1.64, 0.08 | 1.56, 0.08 | 1.81, 0.07 | 1.5 1.3 2.2 | 421 |
| 1170 | 1.76, 0.07 | 1.69, 0.07 | 1.92, 0.06 | 2.0 1.7 2.6 | 377 |
| 1185 | 1.87, 0.07 | 1.81, 0.07 | 2.02, 0.06 | 2.4 2.2 3.0 | 340 |
| 1200 | 1.98, 0.06 | 1.92, 0.06 | 2.11, 0.05 | 2.9 2.6 3.4 | 309 |

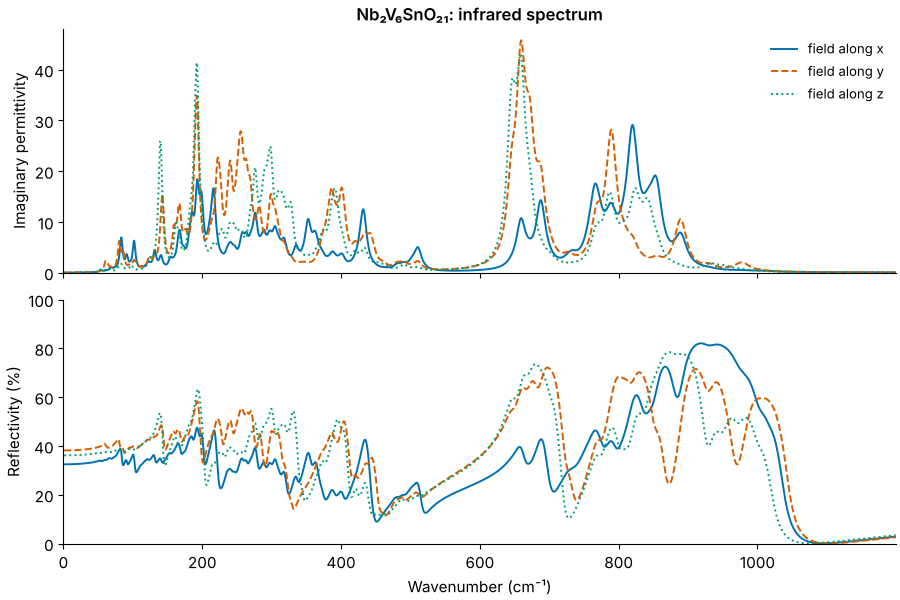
The imaginary permittivity (top) and the reflectivity at normal incidence (bottom) of polymorph S2389 of Nb2V6SnO21, for light polarised along each Cartesian axis. Each line has an assumed width of 3 cm⁻¹ plus 2% of its frequency.

Without damping, the widest bands of negative permittivity are 936–983 cm⁻¹ along x; 1004–1043 cm⁻¹ along y; 882–925 cm⁻¹ along z. Along x, that band's ends are only weak modes' narrow breaks, past which the permittivity is negative again.

## Error bars

The whole strength is 53300 ± 13 km/mol per formula unit. Worked out again, it changes by 12.3 with the field's response from the other k-mesh.

The error bars are numerical, and rounded up. They leave out the functional's own error, which is usually the larger, and all effects of temperature.

## Limits

Widths are assumed. Overtones, combinations, free carriers and the shifts that a powder's grains cause are left out.
